# Thermal conductivity of the lattice: Ca3Sc2Cr2S3F18, polymorph F1

The DFT runs are in VASP (r²SCAN+rVV10).

The nominal charges in Ca3Sc2Cr2S3F18 are Ca +2, Sc +3, Cr +6, S -2 and F -1.

The phonons here are calculated in the learned interatomic potential that was used for the structure search.

Phonons carry heat in two ways. Each mode travels as a particle until it is scattered, which gives κ = Σ c·v·v·τ/V from its heat capacity c, group velocity v and lifetime τ. Where branches lie closer together than their widths, heat also passes between them like a wave. That second part, the coherence, comes from the terms of the Green–Kubo formula that join two different branches at one wave vector, each weighted by a Lorentzian of their difference in frequency with the sum of their widths. It is negligible in simple crystals, but its share grows with temperature, and it can dominate in large or soft cells. Both need the modes' widths, and so the cubic part of the energy.

Polymorph F1's values are those of ordering F1-1 (P1, 56 atoms) alone. It stands for 99% of the weight at 300 K, which is its own and that of any other orderings that weren't calculated and are assigned to it. It is periodic, so disorder among the sites isn't included.

## Polymorph F1

The structure (56 atoms in the primitive cell) is at rest in the potential, and its harmonic constants come from a supercell of 2576 atoms.

### How anharmonic it is

Six supercells were drawn at each temperature from the harmonic phonons' own distribution of displacements, with zero-point motion and without modes under 0.3 THz. The measure is the rms of the force that the harmonic constants miss, over the rms of the whole force. The test's supercell is smaller than the phonons', and has harmonic constants of its own. Perturbation theory is taken here to be rough where that passes 0.4.

| T (K) | All atoms | F | S | Ca | Sc | Cr |
| --- | --- | --- | --- | --- | --- | --- |
| 100 | 0.189 | 0.188 | 0.197 | 0.219 | 0.190 | 0.177 |
| 300 | 0.268 | 0.255 | 0.296 | 0.349 | 0.271 | 0.230 |
| 600 | 0.361 | 0.359 | 0.354 | 0.483 | 0.343 | 0.297 |

### Third-order force constants

Each atom of the primitive cell was moved by ±0.03 Å along each axis, together with each atom within 5.51 Å of it, in a supercell of 112 atoms. That took 99,864 supercells. From the force F on a third atom, Φ = −[F(+,+) − F(+,−) − F(−,+) + F(−,−)]/(4h²), where h is the step. The constants were kept for the 73,508 ordered sets of three atoms, the first in the primitive cell, that all lie within that range of one another. They should not depend on the order of the three, and averaging over the orders changed them by 0.61%. They should also sum to zero over any one atom, since moving the whole crystal costs nothing. The cut-off breaks that rule slightly, and restoring it changed them by 0.99%.

### Widths

A mode decays into two others, or merges with one, at a rate given by the golden rule, and its width is that rate over 2π. The sum runs over a mesh of 72 wave vectors, of which 38 are distinct, with tetrahedra for the conservation of energy. Natural isotopes add a width that doesn't depend on temperature. Widths here are full widths in THz, and a lifetime is τ = 1/(2π × width). These are the optical modes at Γ. The rule fails for a mode that is wider than its frequency, and overstates the isotopes' width in a flat branch. No separate long-range electric term is added to the phonons, so the splitting of longitudinal from transverse optical modes is missing at Γ and rough near it.

| Mode | THz | Width at 100 K | 300 K | 600 K | From isotopes | Lifetime at 300 K (ps) |
| --- | --- | --- | --- | --- | --- | --- |
| 4 | 1.26 | 0.0090 | 0.0323 | 0.0661 | 0.0000 | 4.92 |
| 5 | 1.74 | 0.0104 | 0.0407 | 0.0844 | 0.0001 | 3.90 |
| 6 | 1.85 | 0.0135 | 0.0532 | 0.1101 | 0.0004 | 2.97 |
| 7 | 2.01 | 0.0138 | 0.0629 | 0.1328 | 0.0001 | 2.53 |
| 8 | 2.05 | 0.0173 | 0.0789 | 0.1665 | 0.0001 | 2.01 |
| 9 | 2.32 | 0.0126 | 0.0548 | 0.1153 | 0.0001 | 2.90 |
| 10 | 2.42 | 0.0178 | 0.0788 | 0.1658 | 0.0001 | 2.02 |
| 11 | 2.68 | 0.0192 | 0.0744 | 0.1543 | 0.0007 | 2.12 |
| 12 | 2.72 | 0.0162 | 0.0735 | 0.1552 | 0.0001 | 2.16 |
| 13 | 2.77 | 0.0289 | 0.1340 | 0.2837 | 0.0001 | 1.19 |
| 14 | 2.85 | 0.0197 | 0.0893 | 0.1884 | 0.0001 | 1.78 |
| 15 | 2.91 | 0.0170 | 0.0772 | 0.1631 | 0.0002 | 2.06 |
| 16 | 2.93 | 0.0195 | 0.0916 | 0.1939 | 0.0001 | 1.73 |
| 17 | 3.01 | 0.0232 | 0.0920 | 0.1915 | 0.0006 | 1.72 |
| 18 | 3.07 | 0.0215 | 0.0960 | 0.2026 | 0.0003 | 1.65 |
| 19 | 3.10 | 0.0224 | 0.1027 | 0.2172 | 0.0002 | 1.55 |
| 20 | 3.25 | 0.0286 | 0.1205 | 0.2525 | 0.0002 | 1.32 |
| 21 | 3.38 | 0.0212 | 0.0971 | 0.2059 | 0.0002 | 1.64 |
| 22 | 3.51 | 0.0222 | 0.0950 | 0.1995 | 0.0001 | 1.67 |
| 23 | 3.56 | 0.0240 | 0.1044 | 0.2205 | 0.0002 | 1.52 |
| 24 | 3.57 | 0.0248 | 0.1075 | 0.2271 | 0.0002 | 1.48 |
| 25 | 3.73 | 0.0245 | 0.1072 | 0.2271 | 0.0002 | 1.48 |
| 26 | 3.83 | 0.0203 | 0.0944 | 0.2010 | 0.0003 | 1.68 |
| 27 | 3.90 | 0.0271 | 0.1140 | 0.2388 | 0.0002 | 1.39 |
| 28 | 4.07 | 0.0298 | 0.1280 | 0.2695 | 0.0001 | 1.24 |
| 29 | 4.17 | 0.0314 | 0.1367 | 0.2880 | 0.0001 | 1.16 |
| 30 | 4.23 | 0.0276 | 0.1173 | 0.2468 | 0.0001 | 1.36 |
| 31 | 4.32 | 0.0279 | 0.1172 | 0.2463 | 0.0002 | 1.36 |
| 32 | 4.38 | 0.0371 | 0.1461 | 0.3047 | 0.0005 | 1.09 |
| 33 | 4.43 | 0.0422 | 0.1803 | 0.3784 | 0.0005 | 0.880 |
| 34 | 4.48 | 0.0424 | 0.1776 | 0.3718 | 0.0003 | 0.895 |
| 35 | 4.58 | 0.0302 | 0.1239 | 0.2598 | 0.0003 | 1.28 |
| 36 | 4.67 | 0.0400 | 0.1549 | 0.3221 | 0.0004 | 1.02 |
| 37 | 4.78 | 0.0353 | 0.1147 | 0.2331 | 0.0034 | 1.35 |
| 38 | 4.81 | 0.0308 | 0.1239 | 0.2593 | 0.0003 | 1.28 |
| 39 | 4.85 | 0.0371 | 0.1554 | 0.3270 | 0.0002 | 1.02 |
| 40 | 4.90 | 0.0318 | 0.1330 | 0.2795 | 0.0005 | 1.19 |
| 41 | 4.95 | 0.0384 | 0.1362 | 0.2802 | 0.0007 | 1.16 |
| 42 | 4.96 | 0.0334 | 0.1407 | 0.2952 | 0.0001 | 1.13 |
| 43 | 5.08 | 0.0454 | 0.1800 | 0.3753 | 0.0029 | 0.871 |
| 44 | 5.16 | 0.0414 | 0.1559 | 0.3234 | 0.0009 | 1.01 |
| 45 | 5.22 | 0.0425 | 0.1762 | 0.3707 | 0.0007 | 0.900 |
| 46 | 5.31 | 0.0442 | 0.1812 | 0.3808 | 0.0008 | 0.875 |
| 47 | 5.42 | 0.0488 | 0.1831 | 0.3807 | 0.0004 | 0.867 |
| 48 | 5.46 | 0.0476 | 0.1720 | 0.3550 | 0.0009 | 0.921 |
| 49 | 5.55 | 0.0372 | 0.1377 | 0.2859 | 0.0001 | 1.15 |
| 50 | 5.57 | 0.0413 | 0.1607 | 0.3356 | 0.0001 | 0.990 |
| 51 | 5.65 | 0.0376 | 0.1524 | 0.3207 | 0.0003 | 1.04 |
| 52 | 5.83 | 0.0470 | 0.1833 | 0.3833 | 0.0001 | 0.868 |
| 53 | 5.86 | 0.0444 | 0.1679 | 0.3502 | 0.0011 | 0.942 |
| 54 | 5.88 | 0.0357 | 0.1378 | 0.2888 | 0.0003 | 1.15 |
| 55 | 5.92 | 0.0418 | 0.1502 | 0.3110 | 0.0004 | 1.06 |
| 56 | 6.04 | 0.0506 | 0.1784 | 0.3690 | 0.0007 | 0.889 |
| 57 | 6.13 | 0.0442 | 0.1560 | 0.3223 | 0.0013 | 1.01 |
| 58 | 6.18 | 0.0516 | 0.1809 | 0.3732 | 0.0006 | 0.877 |
| 59 | 6.23 | 0.0517 | 0.1796 | 0.3703 | 0.0004 | 0.884 |
| 60 | 6.29 | 0.0502 | 0.1765 | 0.3650 | 0.0012 | 0.895 |
| 61 | 6.37 | 0.0493 | 0.1790 | 0.3712 | 0.0002 | 0.888 |
| 62 | 6.46 | 0.0538 | 0.1968 | 0.4097 | 0.0014 | 0.803 |
| 63 | 6.50 | 0.0437 | 0.1490 | 0.3069 | 0.0002 | 1.07 |
| 64 | 6.59 | 0.0579 | 0.2044 | 0.4231 | 0.0005 | 0.777 |
| 65 | 6.63 | 0.0478 | 0.1665 | 0.3441 | 0.0011 | 0.950 |
| 66 | 6.65 | 0.0520 | 0.1711 | 0.3505 | 0.0010 | 0.925 |
| 67 | 6.70 | 0.0416 | 0.1365 | 0.2796 | 0.0016 | 1.15 |
| 68 | 6.76 | 0.0630 | 0.2116 | 0.4352 | 0.0015 | 0.747 |
| 69 | 6.80 | 0.0761 | 0.2525 | 0.5179 | 0.0012 | 0.627 |
| 70 | 6.97 | 0.0706 | 0.2337 | 0.4805 | 0.0004 | 0.680 |
| 71 | 7.02 | 0.0868 | 0.2670 | 0.5428 | 0.0010 | 0.594 |
| 72 | 7.04 | 0.0716 | 0.2363 | 0.4850 | 0.0007 | 0.672 |
| 73 | 7.21 | 0.0993 | 0.3141 | 0.6411 | 0.0011 | 0.505 |
| 74 | 7.27 | 0.0686 | 0.2202 | 0.4499 | 0.0005 | 0.721 |
| 75 | 7.27 | 0.0593 | 0.1922 | 0.3940 | 0.0006 | 0.826 |
| 76 | 7.35 | 0.0773 | 0.2441 | 0.4996 | 0.0010 | 0.649 |
| 77 | 7.44 | 0.0732 | 0.2275 | 0.4637 | 0.0005 | 0.698 |
| 78 | 7.48 | 0.0635 | 0.2083 | 0.4275 | 0.0010 | 0.760 |
| 79 | 7.52 | 0.0702 | 0.2226 | 0.4554 | 0.0002 | 0.714 |
| 80 | 7.62 | 0.0615 | 0.2042 | 0.4214 | 0.0005 | 0.778 |
| 81 | 7.77 | 0.0774 | 0.2402 | 0.4893 | 0.0007 | 0.661 |
| 82 | 7.85 | 0.0662 | 0.2072 | 0.4238 | 0.0004 | 0.767 |
| 83 | 8.00 | 0.0966 | 0.2942 | 0.5984 | 0.0014 | 0.538 |
| 84 | 8.09 | 0.1008 | 0.3001 | 0.6100 | 0.0014 | 0.528 |
| 85 | 8.18 | 0.0743 | 0.2214 | 0.4495 | 0.0005 | 0.717 |
| 86 | 8.27 | 0.0862 | 0.2597 | 0.5274 | 0.0022 | 0.608 |
| 87 | 8.34 | 0.0840 | 0.2507 | 0.5096 | 0.0011 | 0.632 |
| 88 | 8.36 | 0.1024 | 0.2927 | 0.5895 | 0.0006 | 0.543 |
| 89 | 8.41 | 0.0861 | 0.2618 | 0.5335 | 0.0009 | 0.606 |
| 90 | 8.49 | 0.1037 | 0.2968 | 0.6003 | 0.0018 | 0.533 |
| 91 | 8.56 | 0.1013 | 0.2895 | 0.5838 | 0.0016 | 0.547 |
| 92 | 8.59 | 0.0563 | 0.1627 | 0.3290 | 0.0028 | 0.962 |
| 93 | 8.64 | 0.1164 | 0.3266 | 0.6567 | 0.0011 | 0.486 |
| 94 | 8.70 | 0.1018 | 0.2968 | 0.6026 | 0.0009 | 0.535 |
| 95 | 8.91 | 0.0530 | 0.1509 | 0.3038 | 0.0043 | 1.03 |
| 96 | 9.05 | 0.0942 | 0.2652 | 0.5338 | 0.0014 | 0.597 |
| 97 | 9.05 | 0.1014 | 0.2910 | 0.5882 | 0.0003 | 0.546 |
| 98 | 9.10 | 0.0822 | 0.2285 | 0.4595 | 0.0007 | 0.695 |
| 99 | 9.20 | 0.1181 | 0.3157 | 0.6306 | 0.0017 | 0.501 |
| 100 | 9.32 | 0.0949 | 0.2759 | 0.5601 | 0.0008 | 0.575 |
| 101 | 9.40 | 0.1041 | 0.2863 | 0.5753 | 0.0006 | 0.555 |
| 102 | 9.44 | 0.0780 | 0.2223 | 0.4491 | 0.0006 | 0.714 |
| 103 | 9.54 | 0.0790 | 0.2178 | 0.4382 | 0.0003 | 0.730 |
| 104 | 9.67 | 0.1067 | 0.2893 | 0.5797 | 0.0003 | 0.549 |
| 105 | 9.72 | 0.0927 | 0.2508 | 0.5023 | 0.0003 | 0.634 |
| 106 | 9.82 | 0.0875 | 0.2411 | 0.4853 | 0.0008 | 0.658 |
| 107 | 9.85 | 0.1105 | 0.3022 | 0.6060 | 0.0000 | 0.527 |
| 108 | 9.99 | 0.1004 | 0.2678 | 0.5358 | 0.0017 | 0.590 |
| 109 | 10.02 | 0.1012 | 0.2714 | 0.5428 | 0.0002 | 0.586 |
| 110 | 10.15 | 0.0990 | 0.2708 | 0.5450 | 0.0005 | 0.587 |
| 111 | 10.25 | 0.1063 | 0.2873 | 0.5749 | 0.0001 | 0.554 |
| 112 | 10.35 | 0.1290 | 0.3372 | 0.6719 | 0.0010 | 0.471 |
| 113 | 10.39 | 0.0955 | 0.2488 | 0.4956 | 0.0008 | 0.638 |
| 114 | 10.53 | 0.1153 | 0.3007 | 0.5981 | 0.0004 | 0.529 |
| 115 | 10.86 | 0.1230 | 0.3172 | 0.6292 | 0.0008 | 0.500 |
| 116 | 10.91 | 0.1284 | 0.3269 | 0.6474 | 0.0009 | 0.486 |
| 117 | 10.93 | 0.1151 | 0.3047 | 0.6086 | 0.0000 | 0.522 |
| 118 | 11.06 | 0.1149 | 0.3000 | 0.5991 | 0.0000 | 0.530 |
| 119 | 11.34 | 0.0997 | 0.2708 | 0.5449 | 0.0004 | 0.587 |
| 120 | 11.41 | 0.1403 | 0.3472 | 0.6842 | 0.0001 | 0.458 |
| 121 | 11.52 | 0.1294 | 0.3243 | 0.6411 | 0.0014 | 0.489 |
| 122 | 11.78 | 0.1247 | 0.3153 | 0.6245 | 0.0015 | 0.502 |
| 123 | 11.83 | 0.1525 | 0.3695 | 0.7261 | 0.0012 | 0.429 |
| 124 | 12.03 | 0.1361 | 0.3398 | 0.6708 | 0.0002 | 0.468 |
| 125 | 12.22 | 0.1373 | 0.3361 | 0.6614 | 0.0002 | 0.473 |
| 126 | 12.35 | 0.1131 | 0.2819 | 0.5573 | 0.0006 | 0.563 |
| 127 | 12.48 | 0.1139 | 0.2794 | 0.5512 | 0.0001 | 0.569 |
| 128 | 12.61 | 0.1633 | 0.3780 | 0.7357 | 0.0004 | 0.421 |
| 129 | 12.74 | 0.1183 | 0.2911 | 0.5753 | 0.0007 | 0.545 |
| 130 | 12.88 | 0.1378 | 0.3319 | 0.6514 | 0.0003 | 0.479 |
| 131 | 12.96 | 0.0426 | 0.1150 | 0.2291 | 0.0814 | 0.811 |
| 132 | 13.26 | 0.0998 | 0.2322 | 0.4539 | 0.0009 | 0.683 |
| 133 | 13.28 | 0.1497 | 0.3421 | 0.6645 | 0.0005 | 0.465 |
| 134 | 13.38 | 0.1395 | 0.3307 | 0.6468 | 0.0000 | 0.481 |
| 135 | 13.50 | 0.1101 | 0.2670 | 0.5254 | 0.0001 | 0.596 |
| 136 | 13.66 | 0.1355 | 0.3185 | 0.6236 | 0.0006 | 0.499 |
| 137 | 13.72 | 0.0228 | 0.0611 | 0.1217 | 0.0069 | 2.34 |
| 138 | 13.91 | 0.1137 | 0.2732 | 0.5367 | 0.0002 | 0.582 |
| 139 | 14.11 | 0.1058 | 0.2397 | 0.4647 | 0.0020 | 0.658 |
| 140 | 14.21 | 0.0557 | 0.1257 | 0.2430 | 0.0262 | 1.05 |
| 141 | 14.31 | 0.1443 | 0.3160 | 0.6099 | 0.0027 | 0.499 |
| 142 | 14.37 | 0.1698 | 0.3725 | 0.7173 | 0.0028 | 0.424 |
| 143 | 14.53 | 0.0686 | 0.1569 | 0.3049 | 0.0374 | 0.819 |
| 144 | 14.57 | 0.1268 | 0.2774 | 0.5338 | 0.0051 | 0.563 |
| 145 | 14.62 | 0.0870 | 0.1938 | 0.3747 | 0.0138 | 0.767 |
| 146 | 14.70 | 0.1100 | 0.2526 | 0.4916 | 0.0013 | 0.627 |
| 147 | 14.96 | 0.1146 | 0.2491 | 0.4790 | 0.0005 | 0.638 |
| 148 | 15.05 | 0.1478 | 0.3162 | 0.6061 | 0.0001 | 0.503 |
| 149 | 15.24 | 0.0250 | 0.0509 | 0.0963 | the rule fails | none |
| 150 | 15.26 | 0.1680 | 0.3564 | 0.6820 | 0.0009 | 0.445 |
| 151 | 15.31 | 0.1345 | 0.2907 | 0.5584 | 0.0019 | 0.544 |
| 152 | 15.70 | 0.0440 | 0.0917 | 0.1738 | 0.6631 | 0.211 |
| 153 | 15.83 | 0.1338 | 0.2746 | 0.5211 | 0.0022 | 0.575 |
| 154 | 15.86 | 0.1427 | 0.2988 | 0.5687 | 0.0046 | 0.525 |
| 155 | 16.08 | 0.1320 | 0.2703 | 0.5126 | 0.0000 | 0.589 |
| 156 | 16.28 | 0.1250 | 0.2659 | 0.5081 | 0.0015 | 0.595 |
| 157 | 16.36 | 0.1140 | 0.2378 | 0.4526 | 0.0008 | 0.667 |
| 158 | 16.63 | 0.1417 | 0.2776 | 0.5211 | 0.0004 | 0.573 |
| 159 | 16.98 | 0.1556 | 0.2930 | 0.5443 | 0.0004 | 0.542 |
| 160 | 17.17 | 0.2612 | 0.4802 | 0.8865 | 0.0005 | 0.331 |
| 161 | 17.33 | 0.2019 | 0.3730 | 0.6888 | 0.0013 | 0.425 |
| 162 | 17.59 | 0.2209 | 0.3981 | 0.7315 | 0.0003 | 0.399 |
| 163 | 17.69 | 0.2197 | 0.3955 | 0.7263 | 0.0010 | 0.401 |
| 164 | 17.79 | 0.1967 | 0.3505 | 0.6422 | 0.0004 | 0.454 |
| 165 | 17.92 | 0.2371 | 0.4280 | 0.7858 | 0.0009 | 0.371 |
| 166 | 18.56 | 0.1556 | 0.2743 | 0.5005 | 0.0016 | 0.577 |
| 167 | 18.92 | 0.1665 | 0.2954 | 0.5389 | 0.0023 | 0.535 |
| 168 | 19.10 | 0.1778 | 0.3155 | 0.5752 | 0.0035 | 0.499 |

Over the whole mesh at 300 K, with the branches numbered by frequency and the means weighted by heat capacity:

| Branch | Mean THz | Heat capacity (kJ/(m³ K)) | Mean speed (km/s) | Mean width (THz) | Particle conductivity (mW/(m K)) |
| --- | --- | --- | --- | --- | --- |
| 1 | 1.20 | 16.6 | 1.147 | 0.0304 | 141.0 |
| 2 | 1.38 | 16.6 | 1.553 | 0.0292 | 180.7 |
| 3 | 1.57 | 16.6 | 1.068 | 0.0399 | 63.4 |
| 4 | 1.73 | 16.8 | 0.939 | 0.0423 | 38.3 |
| 5 | 1.86 | 16.8 | 0.853 | 0.0484 | 19.1 |
| 6 | 1.97 | 16.8 | 0.633 | 0.0529 | 9.4 |
| 7 | 2.11 | 16.8 | 0.783 | 0.0570 | 14.2 |
| 8 | 2.24 | 16.7 | 0.650 | 0.0635 | 8.1 |
| 9 | 2.38 | 16.7 | 0.680 | 0.0642 | 8.7 |
| 10 | 2.50 | 16.7 | 0.530 | 0.0731 | 5.3 |
| 11 | 2.62 | 16.7 | 0.396 | 0.0762 | 2.4 |
| 12 | 2.70 | 16.7 | 0.405 | 0.0870 | 2.2 |
| 13 | 2.79 | 16.6 | 0.398 | 0.0862 | 2.3 |
| 14 | 2.87 | 16.6 | 0.362 | 0.0897 | 1.7 |
| 15 | 2.94 | 16.6 | 0.345 | 0.0921 | 1.5 |
| 16 | 3.01 | 16.6 | 0.459 | 0.0953 | 2.5 |
| 17 | 3.10 | 16.6 | 0.396 | 0.0962 | 1.9 |
| 18 | 3.17 | 16.6 | 0.357 | 0.0991 | 1.6 |
| 19 | 3.26 | 16.5 | 0.514 | 0.0993 | 3.1 |
| 20 | 3.34 | 16.5 | 0.474 | 0.0974 | 2.5 |
| 21 | 3.43 | 16.5 | 0.446 | 0.1013 | 2.2 |
| 22 | 3.51 | 16.5 | 0.320 | 0.1053 | 1.1 |
| 23 | 3.58 | 16.5 | 0.347 | 0.1032 | 1.3 |
| 24 | 3.68 | 16.4 | 0.403 | 0.1086 | 1.6 |
| 25 | 3.75 | 16.4 | 0.326 | 0.1094 | 1.0 |
| 26 | 3.83 | 16.4 | 0.348 | 0.1073 | 1.2 |
| 27 | 3.93 | 16.4 | 0.386 | 0.1141 | 1.5 |
| 28 | 4.01 | 16.4 | 0.424 | 0.1165 | 1.6 |
| 29 | 4.10 | 16.3 | 0.407 | 0.1259 | 1.4 |
| 30 | 4.18 | 16.3 | 0.341 | 0.1259 | 1.0 |
| 31 | 4.25 | 16.3 | 0.319 | 0.1315 | 0.9 |
| 32 | 4.32 | 16.3 | 0.317 | 0.1317 | 0.8 |
| 33 | 4.39 | 16.2 | 0.324 | 0.1503 | 0.8 |
| 34 | 4.45 | 16.2 | 0.332 | 0.1452 | 0.9 |
| 35 | 4.51 | 16.2 | 0.383 | 0.1426 | 1.0 |
| 36 | 4.59 | 16.2 | 0.364 | 0.1396 | 1.1 |
| 37 | 4.66 | 16.2 | 0.357 | 0.1393 | 1.0 |
| 38 | 4.71 | 16.1 | 0.334 | 0.1359 | 0.9 |
| 39 | 4.77 | 16.1 | 0.301 | 0.1433 | 0.7 |
| 40 | 4.85 | 16.1 | 0.269 | 0.1538 | 0.5 |
| 41 | 4.92 | 16.1 | 0.326 | 0.1568 | 0.7 |
| 42 | 5.00 | 16.1 | 0.332 | 0.1471 | 0.8 |
| 43 | 5.07 | 16.0 | 0.357 | 0.1603 | 0.8 |
| 44 | 5.14 | 16.0 | 0.336 | 0.1621 | 0.7 |
| 45 | 5.22 | 16.0 | 0.298 | 0.1639 | 0.6 |
| 46 | 5.28 | 16.0 | 0.300 | 0.1609 | 0.6 |
| 47 | 5.37 | 15.9 | 0.297 | 0.1638 | 0.6 |
| 48 | 5.44 | 15.9 | 0.309 | 0.1592 | 0.6 |
| 49 | 5.52 | 15.9 | 0.309 | 0.1614 | 0.6 |
| 50 | 5.61 | 15.8 | 0.343 | 0.1634 | 0.7 |
| 51 | 5.69 | 15.8 | 0.322 | 0.1649 | 0.6 |
| 52 | 5.77 | 15.8 | 0.324 | 0.1653 | 0.7 |
| 53 | 5.86 | 15.7 | 0.308 | 0.1667 | 0.6 |
| 54 | 5.93 | 15.7 | 0.312 | 0.1658 | 0.6 |
| 55 | 6.01 | 15.7 | 0.271 | 0.1772 | 0.4 |
| 56 | 6.08 | 15.7 | 0.298 | 0.1766 | 0.5 |
| 57 | 6.14 | 15.6 | 0.290 | 0.1786 | 0.5 |
| 58 | 6.20 | 15.6 | 0.295 | 0.1794 | 0.5 |
| 59 | 6.27 | 15.6 | 0.321 | 0.1839 | 0.6 |
| 60 | 6.33 | 15.5 | 0.318 | 0.1828 | 0.5 |
| 61 | 6.39 | 15.5 | 0.295 | 0.1830 | 0.5 |
| 62 | 6.47 | 15.5 | 0.347 | 0.1989 | 0.7 |
| 63 | 6.55 | 15.5 | 0.305 | 0.1922 | 0.5 |
| 64 | 6.61 | 15.4 | 0.294 | 0.1854 | 0.5 |
| 65 | 6.67 | 15.4 | 0.322 | 0.1945 | 0.5 |
| 66 | 6.73 | 15.4 | 0.306 | 0.1959 | 0.5 |
| 67 | 6.79 | 15.4 | 0.277 | 0.1995 | 0.4 |
| 68 | 6.86 | 15.3 | 0.369 | 0.1900 | 0.8 |
| 69 | 6.92 | 15.3 | 0.341 | 0.2070 | 0.6 |
| 70 | 6.98 | 15.3 | 0.308 | 0.2118 | 0.4 |
| 71 | 7.05 | 15.2 | 0.242 | 0.2160 | 0.3 |
| 72 | 7.11 | 15.2 | 0.328 | 0.2143 | 0.7 |
| 73 | 7.19 | 15.2 | 0.390 | 0.2204 | 0.8 |
| 74 | 7.26 | 15.1 | 0.319 | 0.2247 | 0.5 |
| 75 | 7.32 | 15.1 | 0.281 | 0.2328 | 0.3 |
| 76 | 7.38 | 15.1 | 0.277 | 0.2195 | 0.3 |
| 77 | 7.46 | 15.1 | 0.295 | 0.2242 | 0.4 |
| 78 | 7.56 | 15.0 | 0.330 | 0.2393 | 0.5 |
| 79 | 7.64 | 15.0 | 0.318 | 0.2414 | 0.4 |
| 80 | 7.72 | 14.9 | 0.356 | 0.2448 | 0.5 |
| 81 | 7.79 | 14.9 | 0.276 | 0.2331 | 0.3 |
| 82 | 7.88 | 14.9 | 0.296 | 0.2399 | 0.3 |
| 83 | 7.97 | 14.8 | 0.338 | 0.2521 | 0.5 |
| 84 | 8.04 | 14.8 | 0.302 | 0.2589 | 0.4 |
| 85 | 8.10 | 14.7 | 0.290 | 0.2543 | 0.3 |
| 86 | 8.18 | 14.7 | 0.332 | 0.2278 | 0.5 |
| 87 | 8.25 | 14.7 | 0.356 | 0.2419 | 0.6 |
| 88 | 8.33 | 14.6 | 0.345 | 0.2472 | 0.4 |
| 89 | 8.41 | 14.6 | 0.313 | 0.2339 | 0.4 |
| 90 | 8.47 | 14.6 | 0.289 | 0.2545 | 0.3 |
| 91 | 8.55 | 14.5 | 0.244 | 0.2511 | 0.2 |
| 92 | 8.61 | 14.5 | 0.266 | 0.2712 | 0.3 |
| 93 | 8.68 | 14.4 | 0.317 | 0.2623 | 0.4 |
| 94 | 8.76 | 14.4 | 0.347 | 0.2606 | 0.4 |
| 95 | 8.86 | 14.4 | 0.311 | 0.2523 | 0.4 |
| 96 | 8.95 | 14.3 | 0.325 | 0.2554 | 0.4 |
| 97 | 9.03 | 14.3 | 0.386 | 0.2734 | 0.5 |
| 98 | 9.12 | 14.2 | 0.333 | 0.2791 | 0.4 |
| 99 | 9.21 | 14.2 | 0.395 | 0.2760 | 0.5 |
| 100 | 9.31 | 14.1 | 0.304 | 0.2773 | 0.3 |
| 101 | 9.39 | 14.1 | 0.316 | 0.2723 | 0.3 |
| 102 | 9.47 | 14.0 | 0.272 | 0.2654 | 0.3 |
| 103 | 9.58 | 14.0 | 0.270 | 0.2662 | 0.3 |
| 104 | 9.67 | 13.9 | 0.218 | 0.2733 | 0.2 |
| 105 | 9.73 | 13.9 | 0.225 | 0.2797 | 0.2 |
| 106 | 9.81 | 13.8 | 0.192 | 0.2784 | 0.1 |
| 107 | 9.89 | 13.8 | 0.255 | 0.2883 | 0.2 |
| 108 | 9.99 | 13.7 | 0.271 | 0.2684 | 0.3 |
| 109 | 10.07 | 13.7 | 0.276 | 0.2808 | 0.3 |
| 110 | 10.18 | 13.6 | 0.276 | 0.2799 | 0.2 |
| 111 | 10.27 | 13.6 | 0.322 | 0.3085 | 0.3 |
| 112 | 10.37 | 13.5 | 0.361 | 0.3182 | 0.4 |
| 113 | 10.49 | 13.5 | 0.348 | 0.3495 | 0.3 |
| 114 | 10.61 | 13.4 | 0.412 | 0.3480 | 0.5 |
| 115 | 10.75 | 13.3 | 0.378 | 0.3381 | 0.4 |
| 116 | 10.87 | 13.2 | 0.375 | 0.3225 | 0.4 |
| 117 | 11.00 | 13.2 | 0.368 | 0.3184 | 0.4 |
| 118 | 11.14 | 13.1 | 0.373 | 0.3004 | 0.4 |
| 119 | 11.28 | 13.0 | 0.417 | 0.3177 | 0.5 |
| 120 | 11.43 | 12.9 | 0.434 | 0.3324 | 0.6 |
| 121 | 11.57 | 12.8 | 0.356 | 0.3307 | 0.4 |
| 122 | 11.74 | 12.7 | 0.321 | 0.3325 | 0.3 |
| 123 | 11.85 | 12.6 | 0.443 | 0.3401 | 0.5 |
| 124 | 11.98 | 12.6 | 0.426 | 0.3440 | 0.5 |
| 125 | 12.12 | 12.5 | 0.404 | 0.3397 | 0.4 |
| 126 | 12.26 | 12.4 | 0.348 | 0.3595 | 0.3 |
| 127 | 12.40 | 12.3 | 0.314 | 0.3520 | 0.3 |
| 128 | 12.68 | 12.1 | 0.411 | 0.3115 | 0.5 |
| 129 | 12.85 | 12.0 | 0.261 | 0.3112 | 0.2 |
| 130 | 12.98 | 12.0 | 0.167 | 0.2295 | 0.1 |
| 131 | 13.06 | 11.9 | 0.311 | 0.2664 | 0.3 |
| 132 | 13.23 | 11.8 | 0.261 | 0.2998 | 0.2 |
| 133 | 13.33 | 11.7 | 0.282 | 0.3107 | 0.2 |
| 134 | 13.44 | 11.7 | 0.290 | 0.2740 | 0.3 |
| 135 | 13.55 | 11.6 | 0.294 | 0.2686 | 0.3 |
| 136 | 13.63 | 11.6 | 0.223 | 0.2182 | 0.3 |
| 137 | 13.73 | 11.5 | 0.362 | 0.2752 | 0.4 |
| 138 | 13.89 | 11.4 | 0.313 | 0.3124 | 0.2 |
| 139 | 14.04 | 11.3 | 0.339 | 0.3031 | 0.3 |
| 140 | 14.18 | 11.2 | 0.275 | 0.2894 | 0.2 |
| 141 | 14.26 | 11.2 | 0.355 | 0.2574 | 0.4 |
| 142 | 14.36 | 11.1 | 0.349 | 0.2498 | 0.4 |
| 143 | 14.46 | 11.0 | 0.253 | 0.2622 | 0.2 |
| 144 | 14.54 | 11.0 | 0.271 | 0.2522 | 0.2 |
| 145 | 14.59 | 11.0 | 0.207 | 0.2375 | 0.2 |
| 146 | 14.70 | 10.9 | 0.432 | 0.3009 | 0.5 |
| 147 | 14.98 | 10.7 | 0.291 | 0.3205 | 0.2 |
| 148 | 15.16 | 10.6 | 0.323 | 0.2786 | 0.3 |
| 149 | 15.24 | 10.5 | 0.075 | the rule fails | 0.0 |
| 150 | 15.34 | 10.5 | 0.219 | 0.3448 | 0.1 |
| 151 | 15.59 | 10.3 | 0.315 | 0.3586 | 0.4 |
| 152 | 15.69 | 10.3 | 0.133 | 0.3827 | 0.1 |
| 153 | 15.81 | 10.2 | 0.277 | 0.2708 | 0.2 |
| 154 | 15.94 | 10.1 | 0.371 | 0.2673 | 0.3 |
| 155 | 16.36 | 9.8 | 0.744 | 0.2689 | 1.6 |
| 156 | 16.55 | 9.7 | 0.856 | 0.2677 | 1.9 |
| 157 | 16.74 | 9.6 | 0.656 | 0.2813 | 1.1 |
| 158 | 16.98 | 9.5 | 0.509 | 0.3624 | 0.7 |
| 159 | 17.20 | 9.3 | 0.557 | 0.3709 | 0.6 |
| 160 | 17.35 | 9.2 | 0.431 | 0.3958 | 0.4 |
| 161 | 17.52 | 9.1 | 0.441 | 0.4147 | 0.3 |
| 162 | 17.67 | 9.0 | 0.318 | 0.3974 | 0.2 |
| 163 | 17.78 | 9.0 | 0.419 | 0.3943 | 0.3 |
| 164 | 17.94 | 8.9 | 0.427 | 0.3496 | 0.4 |
| 165 | 18.19 | 8.7 | 0.603 | 0.3332 | 0.7 |
| 166 | 18.48 | 8.6 | 0.527 | 0.3234 | 0.5 |
| 167 | 18.94 | 8.3 | 0.579 | 0.2863 | 0.6 |
| 168 | 19.14 | 8.2 | 0.837 | 0.3133 | 1.5 |

The heat capacity comes to 2.36 MJ/(m³ K), and the last column to 0.589 W/(m K). The mean mode moves at 0.38 km/s and has a width of 0.21 THz, against a mean spacing between branches of 19.75/168 = 0.12 THz. Weighted by the particle conductivity, the median speed is 2.31 km/s, the median lifetime 7.6 ps and the median mean free path 17 nm.

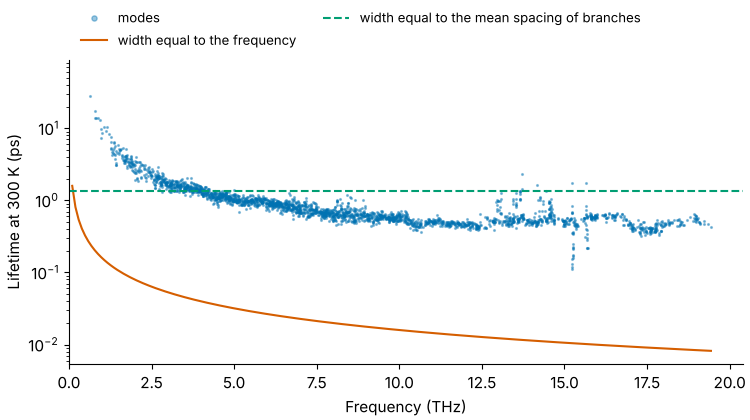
The lifetimes at 300 K of 2,500 modes of F1, picked at random from the mesh's distinct wave vectors. Modes below the dashed line overlap their neighbours, as do some above it where branches crowd. Below the solid line a mode would hardly oscillate, and none of those drawn lies there. The short lifetimes in flat branches from 15.2 THz up are probably artefacts of the rule for isotopes, which fails there.

### The conductivity

Conductivities are in W/(m K). x, y and z are the Cartesian axes in which the conventional cell's unit vectors are a = (1.000, 0.000, 0.000), b = (0.069, 0.998, 0.000), c = (0.139, 0.245, 0.959).

| T (K) | xx | yy | zz | yz | xz | xy | Mean as particles | Mean between branches | Mean in total | Width ÷ frequency, capped at 100%, mean by heat capacity |
| --- | --- | --- | --- | --- | --- | --- | --- | --- | --- | --- |
| 50 | 9.027 | 6.314 | 6.552 | −0.371 | −0.222 | −0.263 | 7.271 | 0.027 | 7.298 | 0.2% |
| 100 | 3.073 | 2.065 | 2.151 | −0.099 | −0.051 | −0.088 | 2.248 | 0.181 | 2.429 | 0.8% |
| 150 | 2.070 | 1.377 | 1.441 | −0.057 | −0.027 | −0.061 | 1.296 | 0.334 | 1.629 | 1.3% |
| 200 | 1.729 | 1.150 | 1.206 | −0.042 | −0.019 | −0.051 | 0.918 | 0.443 | 1.361 | 1.8% |
| 300 | 1.465 | 0.990 | 1.036 | −0.029 | −0.015 | −0.043 | 0.589 | 0.574 | 1.164 | 2.7% |
| 400 | 1.347 | 0.929 | 0.971 | −0.023 | −0.013 | −0.039 | 0.437 | 0.645 | 1.082 | 3.7% |
| 500 | 1.276 | 0.897 | 0.937 | −0.019 | −0.012 | −0.036 | 0.348 | 0.688 | 1.036 | 4.6% |
| 600 | 1.226 | 0.878 | 0.915 | −0.017 | −0.011 | −0.034 | 0.290 | 0.717 | 1.006 | 5.5% |
| 750 | 1.173 | 0.859 | 0.895 | −0.015 | −0.011 | −0.031 | 0.231 | 0.744 | 0.976 | 6.8% |
| 900 | 1.135 | 0.848 | 0.882 | −0.013 | −0.010 | −0.029 | 0.193 | 0.762 | 0.955 | 8.2% |

At 300 K the principal values are 0.972, 1.05 and 1.47, and the terms between branches give 49% of the mean. From 300 to 600 K the mean goes as T to the power −0.21, where particles with a classical heat capacity would give −1. The value at 50 K hangs on few modes, and is the least sure.

With the heat capacity C, the mean conductivity gives the diffusivity κ/C, which sets how fast a change of temperature spreads, and the effusivity √(κC), which sets how much heat a surface takes up.

| T (K) | κ (W/(m K)) | C (MJ/(m³ K)) | Diffusivity (mm²/s) | Effusivity (W √s/(m² K)) |
| --- | --- | --- | --- | --- |
| 100 | 2.43 | 1.08 | 2.26 | 1620 |
| 300 | 1.16 | 2.36 | 0.493 | 1660 |
| 600 | 1.01 | 2.70 | 0.373 | 1650 |

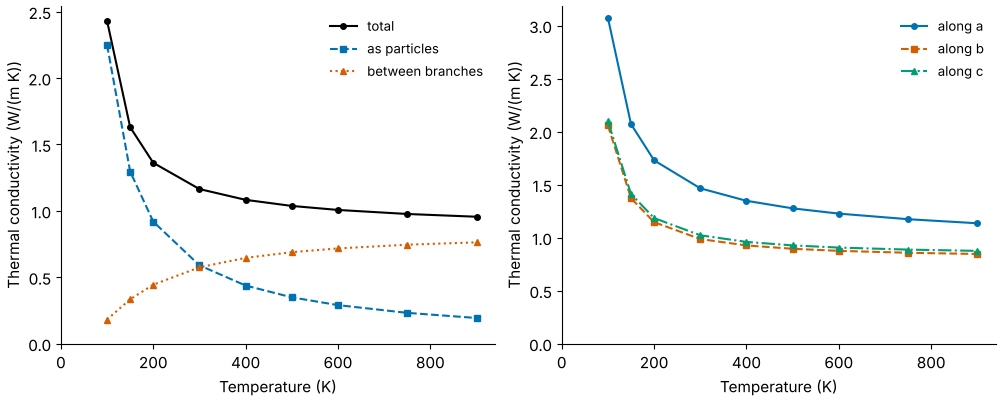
The lattice's thermal conductivity of F1, from the first run (on a mesh, with Lorentzian lines), as the mean over directions with its two parts (left), and in total along the conventional cell's axes (right).

### Which phonons carry it

| Frequency (THz) | Particle conductivity at 300 K (mW/(m K)) |
| --- | --- |
| 0.00 to 0.99 | 185.5 |
| 0.99 to 1.98 | 262.2 |
| 1.98 to 2.98 | 50.7 |
| 2.98 to 3.97 | 21.3 |
| 3.97 to 4.96 | 13.2 |
| 4.96 to 5.95 | 8.4 |
| 5.95 to 6.94 | 8.0 |
| 6.94 to 7.94 | 6.0 |
| 7.94 to 8.93 | 5.3 |
| 8.93 to 9.92 | 3.5 |
| 9.92 to 10.91 | 3.1 |
| 10.91 to 11.91 | 3.0 |
| 11.91 to 12.90 | 2.2 |
| 12.90 to 13.89 | 2.1 |
| 13.89 to 14.88 | 2.3 |
| 14.88 to 15.87 | 1.3 |
| 15.87 to 16.87 | 5.0 |
| 16.87 to 17.86 | 2.4 |
| 17.86 to 18.85 | 1.6 |
| 18.85 to 19.84 | 2.0 |

| Mean free path up to (nm) | Share of the particle conductivity |
| --- | --- |
| 0.12 | 0.2% |
| 0.24 | 2.3% |
| 0.48 | 8.3% |
| 0.96 | 14.2% |
| 1.9 | 19.0% |
| 3.9 | 26.2% |
| 7.7 | 34.9% |
| 15 | 46.5% |
| 31 | 67.5% |
| 62 | 94.7% |

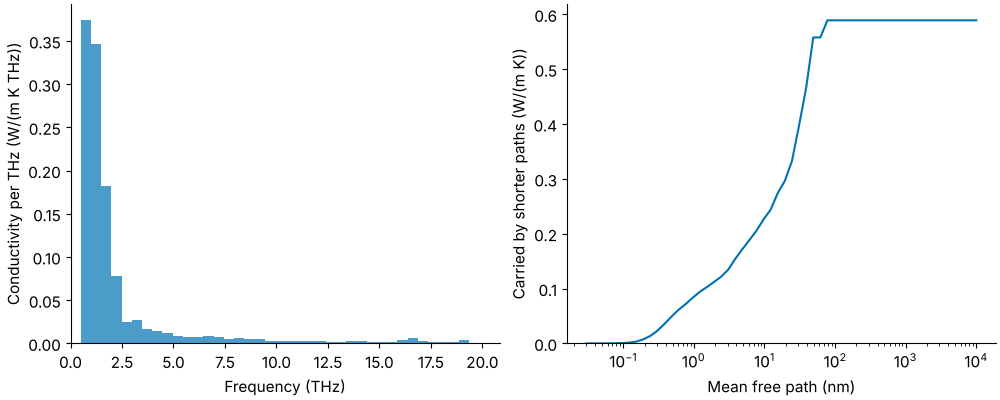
Which phonons of F1 carry the particle part of the conductivity at 300 K, by frequency (left) and accumulated over mean free path (right). Half of it comes from under 1.2 THz, and half from paths shorter than 17 nm.

Walls a distance L apart add a rate of about v/L to each mode. This is the mean conductivity with them, taking the terms between branches as unchanged, beside that of an isotopically pure crystal.

| T (K) | Large crystal | L = 10 nm | L = 30 nm | L = 100 nm | L = 1,000 nm | No isotopes |
| --- | --- | --- | --- | --- | --- | --- |
| 100 | 2.43 | 0.646 | 0.982 | 1.47 | 2.22 | 2.44 |
| 300 | 1.16 | 0.850 | 0.961 | 1.07 | 1.15 | 1.16 |
| 600 | 1.01 | 0.892 | 0.944 | 0.981 | 1.00 | 1.01 |

### Convergence

At 300 K, as means over directions in W/(m K):

| Run | Wave vectors | Range of the constants (Å) | As particles | Between branches | Total |
| --- | --- | --- | --- | --- | --- |
| Main | 72 | 5.51 | 0.589 | 0.574 | 1.164 |
| Coarser mesh | 24 | 5.51 | 0.401 | 0.579 | 0.979 |
| Coarser mesh and shorter range | 24 | 4.52 | 0.379 | 0.581 | 0.960 |

The bar below also uses the test against r²SCAN+rVV10 that was made for the thermal expansion, in which the potential's harmonic forces were 1.00 times DFT's, and its anharmonic ones 0.99 times.

The runs' differences give an error bar on the mean at 300 K. Where the finer mesh gives more, what a mesh misses is taken to go as its spacing. The particle part goes as the harmonic constants to the power 3.5, over the square of the cubic ones, and the coherence roughly as the root of the harmonic ones. Scaling each set to match DFT's forces gives the last two rows.

| Source | Arithmetic | Change (W/(m K)) |
| --- | --- | --- |
| Mesh, carried on to an endless one | (1.164 − 0.979)/(∛(72/24) − 1) | 0.418 |
| Range of the constants | 0.960 − 0.979 | −0.019 |
| The potential against DFT, in the particle part | 0.589 × (0.99²/1.00^3.5 − 1) | −0.012 |
| The potential against DFT, in the coherence | 0.574 × (1/√1.00 − 1) | 0.000 |

The root of the sum of their squares is 0.419 W/(m K).

A finite mesh misses the longest sound waves, and relaxation times treat collisions that keep the crystal momentum as if they resisted the flow. Both tend to make the value too low, and leaving out four-phonon scattering and defects makes it too high.

## The polymorph's values

At 300 K the mean is 1.2 ± 0.4 W/(m K). That bar is the mean's alone, and covers the mesh and the range of the third-order constants, and the potential's difference from DFT. It doesn't cover the harmonic supercell's size, four-phonon scattering, the shift of frequencies with temperature or defects, which may matter more.

At 300 K F1 conducts 1.46, 0.986 and 1.02 W/(m K) along its conventional axes a, b and c. Half of its particle part comes from mean free paths under 17 nm, and grains of 30 nm would bring the mean down to 0.961 W/(m K).

In F1 a coarser mesh changes the value at 300 K by −16%, so it isn't converged to better than that. The potential has no spins, so magnetic order, its heat capacity and its coupling to the lattice are left out. For Ca in F1 48% of the rms force isn't harmonic at 600 K, so that element's motion is rough from there. No separate long-range electric term is added to the phonons, so the splitting of longitudinal from transverse optical modes is missing at Γ and rough near it. The values are for a perfect crystal, and assume that the phase survives at each temperature.


